# Polymorphs under pressure: AlCrGaAgBr8O, polymorph F1

DFT here is VASP in r²SCAN+rVV10.

The nominal charges in AlCrGaAgBr8O are Al +3, Cr +3, Ga +3, Ag +1, Br -1 and O -2.

## The polymorphs of AlCrGaAgBr8O under pressure

Pressure favours the denser polymorph, since its free energy rises at a rate equal to its volume. All are counted from F1, which has the lowest free energy at 300 K among those calculated in DFT, though it need not have the lowest static energy. To first order, one that lies ΔF above it and differs in volume by ΔV overtakes it at P = −ΔF/ΔV, where one GPa times one Å³ is 6.2415 meV. The static energy ΔE gives a second estimate, without vibrations or the orderings' entropy.

No new runs are needed for this. A static energy is that of the polymorph's lowest state, as it was relaxed for the ranking in r²SCAN+rVV10 without a U and with spins started parallel, with no spin–orbit coupling, and a volume is the mean over its states by their shares at 300 K. The free energies are those of the polymorphs' ranking, which adds the learned potential's harmonic vibrations and the orderings' entropy to DFT's energies. A relaxation settles a volume only roughly, so a ΔV within a chosen 0.5%, here 0.147 Å³/atom, is taken to leave the crossing unresolved.

| polymorph | volume (Å³/atom) | ΔV (Å³/atom) | ΔF at 300 K (meV/atom) | static ΔE (meV/atom) | crossing at 300 K (GPa) | static crossing (GPa) |
| --- | --- | --- | --- | --- | --- | --- |
| F1 | 29.400 | 0.000 | 0.00 | 0.00 | — | — |
| F3 | 29.320 | -0.080 | +0.99 | +0.64 | unresolved | unresolved |
| F2 | 28.720 | -0.680 | +1.92 | +0.22 | 0.45 | 0.05 |
| S87 | 29.959 | +0.559 | +4.56 | +1.91 | none | none |
| S89 | 30.105 | +0.705 | +5.19 | +3.19 | none | none |
| S96 | 29.069 | -0.331 | +7.07 | +5.38 | above 2.3 | above 2.3 |
| S98 | 30.672 | +1.272 | +7.08 | +5.16 | none | none |
| S102 | 29.011 | -0.389 | +7.81 | +6.16 | above 2.3 | above 2.3 |
| S197 | 27.024 | -2.376 | +13.34 | +8.69 | 0.90 | 0.59 |
| S201 | 29.635 | +0.235 | +13.60 | +12.11 | none | none |
| S330 | 28.215 | -1.185 | +25.62 | +19.21 | above 2.3 | above 2.3 |

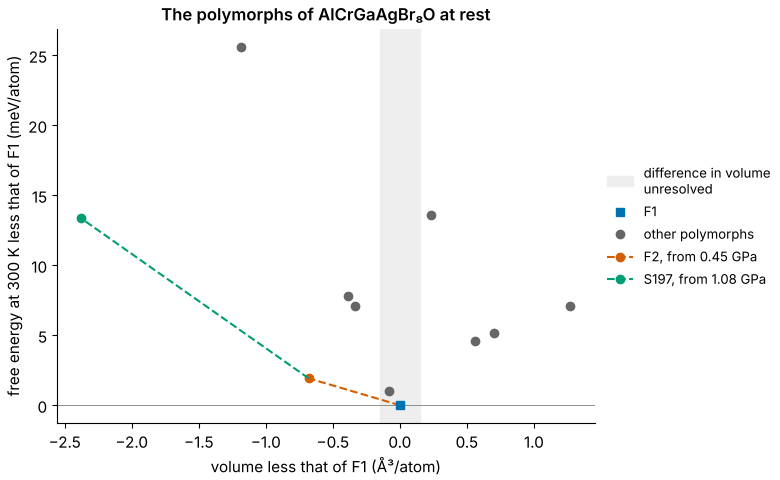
Each polymorph's free energy at 300 K against its static volume, both counted from those of F1. Pressure favours the points to the left. A dashed line leads to each polymorph that takes over, and its steepness is proportional to the pressure at which it does.

First order neglects that two polymorphs may compress differently, so it holds only at a pressure that is small beside the bulk modulus. That of F1's main ordering is 11.5 GPa, and the order is followed to a fifth of it, 2.3 GPa. At 300 K, F2 takes over from F1 at 1.92/(0.680 × 6.2415) = 0.45 GPa. Moving their difference in volume by 0.147 either way makes that 0.37 to 0.58 GPa, and each meV per atom of error in their free energies moves it by 0.24 GPa. At 300 K, S197 takes over from F2 at 11.42/(1.696 × 6.2415) = 1.08 GPa. Moving their difference in volume by 0.147 either way makes that 0.99 to 1.18 GPa, and each meV per atom of error in their free energies moves it by 0.09 GPa.

warning: A takeover at over about a twelfth of the bulk modulus can be far off in first order, or not happen at all. The less dense polymorph is often the softer, so the difference in volume shrinks under pressure, which no range here covers.

### How far to trust it

The thermal terms are the learned potential's and harmonic, which is poor for a polymorph with soft modes, and nothing here measures their error. The volumes are static ones at rest, so thermal expansion is left out. Only polymorphs that were calculated in DFT are compared, so a denser one that is high at rest would be missed, and so would decomposition into other compounds. The first-order comparison has no U, whose effect on that order wasn't calculated.
